# X-ray absorption at the K edges: K3Np5Br28, polymorph S101

The nominal charges in K3Np5Br28 are K +1, Np +5 and Br -1.

At a K edge an X-ray lifts a 1s electron into the empty states that have p character at the same atom. The edge's place follows the atom's charge, and its shape the neighbours' arrangement, so it is a fingerprint of the site that needs no long-range order. An electron-loss spectrum at small angles has the same shape.

The hole pulls those states down, so it is put in. For each absorbing site a supercell is converged in r²SCAN+U at a cutoff of 450 eV, with the atoms held and one electron taken from that atom's 1s shell. With that density held, many more bands are found on a mesh at least as fine, and VASP sums the dipole transitions into the imaginary permittivity ε₂. It prints that multiplied by the factor CH_AMPLIFICATION, and the cross-section is σ = ωε₂V/c, with V the supercell's volume.

A transition's energy is the cost of making the hole, plus the empty level's own energy, which in a metal is counted from the Fermi level. That holds a constant of the absorber's PAW file, so only differences between crystals have meaning. The absorbing atom can have a fuller PAW file than the others, with its hole or without, so one supercell's energy and count of electrons can differ from one absorbing element to the next. The holes are made on sites that are picked to differ in the ground state's core levels and in neighbours, and each stands for the sites that are most like it in both. Quadrupole transitions, spin–orbit coupling, vibrations, multiplets and the hole's lifetime are left out.

Polymorph S101 has the space group P1 and 36 atoms in its cell.

Spins in S101 are collinear and opposed, the lowest order found in this cell; in NpBr6 are parallel (ferromagnetic), as relaxed, which need not be the lowest order; in K2NpBr6 are parallel (ferromagnetic), as relaxed, which need not be the lowest order; in NpBr4 are parallel (ferromagnetic), as relaxed, which need not be the lowest order. The atoms of S101 stay where they were relaxed with parallel spins, and ± leaves out relaxing them again. A hole's supercell may have them parallel. U − J is 3.2 eV on Np (set by linear response), in r²SCAN and LAK alike. The orbitals' filling isn't controlled, so a shell that can be filled in several ways need not be in the lowest, or in the same one in every run.

For reference, NpBr6, K2NpBr6 and NpBr4 are relaxed in the same way and put through the same calculation. They made up the lowest mixture of competing phases at 0 K in the learned potential of the structure search. DFT may favour another mixture, so a sample that split could hold other phases, with other spectra.

## K3Np5Br28, polymorph S101

Within 0.02 Å its space group is P1, and its cell of 36 atoms has these vectors in Å, which fix x, y and z: a₁ = (6.9948, 0.0263, -0.0225); a₂ = (2.9332, 12.3016, 0.1605); a₃ = (0.0927, 4.0048, 15.0150). Each atom's number in VASP's tables for this cell (a supercell has its own), its site and its fractional coordinates are:

```
  1 K1    0.22938 0.12258 0.46237
  2 K2    0.02238 0.55556 0.55206
  3 K3    0.21285 0.06607 0.10541
  4 Br1   0.48324 0.94025 0.94475
  5 Br2   0.02179 0.19005 0.90616
  6 Br3   0.01853 0.87719 0.03864
  7 Br4   0.62750 0.13779 0.06817
  8 Br5   0.50321 0.23852 0.79845
  9 Br6   0.45052 0.81133 0.21198
 10 Br7   0.36727 0.21727 0.25578
 11 Br8   0.74744 0.77331 0.65293
 12 Br9   0.57716 0.91449 0.40564
 13 Br10  0.35059 0.73898 0.80823
 14 Br11  0.84009 0.29903 0.16997
 15 Br12  0.90879 0.99310 0.77077
 16 Br13  0.65094 0.45467 0.92941
 17 Br14  0.83350 0.60118 0.13720
 18 Br15  0.19368 0.79963 0.53837
 19 Br16  0.78556 0.09079 0.50353
 20 Br17  0.54201 0.52587 0.68475
 21 Br18  0.97112 0.39646 0.35832
 22 Br19  0.57599 0.60658 0.44113
 23 Br20  0.91862 0.29780 0.62378
 24 Br21  0.20218 0.41736 0.03333
 25 Br22  0.38731 0.03935 0.66817
 26 Br23  0.04536 0.00415 0.30720
 27 Br24  0.85537 0.70509 0.89646
 28 Br25  0.04844 0.48994 0.77681
 29 Br26  0.35835 0.51679 0.22018
 30 Br27  0.03899 0.70374 0.34158
 31 Br28  0.38668 0.34494 0.52427
 32 Np1   0.76390 0.05573 0.92782
 33 Np2   0.09557 0.41080 0.19567
 34 Np3   0.64595 0.17298 0.64286
 35 Np4   0.31461 0.80527 0.37356
 36 Np5   0.69641 0.61544 0.79244
```

| Site | Atoms in the cell | Neighbours (within 1.2 times either atom's nearest, as they are or scaled by covalent radii, with no atom but hydrogen between; a cation among anions lists only those) |
| --- | --- | --- |
| K1 | 1 | 7 Br at 3.20–3.60 Å |
| K2 | 1 | 8 Br at 3.33–3.98 Å |
| K3 | 1 | 8 Br at 3.21–3.80 Å |
| Br1 | 1 | 1 Np at 2.68 Å; 1 K at 3.60 Å |
| Br2 | 1 | 1 Np at 2.72 Å; 1 K at 3.21 Å |
| Br3 | 1 | 1 Np at 2.70 Å; 1 K at 3.39 Å |
| Br4 | 1 | 1 Np at 2.73 Å; 1 K at 3.24 Å |
| Br5 | 1 | 2 Np at 2.86–2.88 Å |
| Br6 | 1 | 1 Np at 2.67 Å; 1 K at 3.25 Å |
| Br7 | 1 | 1 Np at 2.66 Å; 1 K at 3.34 Å; 1 K at 3.69 Å |
| Br8 | 1 | 1 Np at 2.62 Å; 1 K at 3.67 Å |
| Br9 | 1 | 1 Np at 2.66 Å; 1 K at 3.44 Å |
| Br10 | 1 | 1 Np at 2.60 Å |
| Br11 | 1 | 1 Np at 2.62 Å; 1 K at 3.80 Å |
| Br12 | 1 | 2 Np at 2.86–2.87 Å |
| Br13 | 1 | 1 Np at 2.60 Å |
| Br14 | 1 | 1 Np at 2.60 Å |
| Br15 | 1 | 1 Np at 2.68 Å; 1 K at 3.52 Å |
| Br16 | 1 | 1 Np at 2.72 Å; 1 K at 3.26 Å |
| Br17 | 1 | 1 Np at 2.62 Å; 1 K at 3.98 Å |
| Br18 | 1 | 1 Np at 2.64 Å; 1 K at 3.46 Å |
| Br19 | 1 | 1 Np at 2.69 Å; 1 K at 3.41 Å |
| Br20 | 1 | 1 Np at 2.72 Å; 1 K at 3.40 Å |
| Br21 | 1 | 1 Np at 2.61 Å |
| Br22 | 1 | 1 Np at 2.71 Å; 1 K at 3.20 Å |
| Br23 | 1 | 1 Np at 2.71 Å; 2 K at 3.31–3.54 Å |
| Br24 | 1 | 1 Np at 2.59 Å |
| Br25 | 1 | 1 Np at 2.65 Å; 1 K at 3.36 Å |
| Br26 | 1 | 1 Np at 2.60 Å |
| Br27 | 1 | 1 Np at 2.67 Å; 1 K at 3.33 Å |
| Br28 | 1 | 1 Np at 2.73 Å; 2 K at 3.34–3.60 Å |
| Np1 | 1 | 6 Br at 2.68–2.88 Å |
| Np2 | 1 | 6 Br at 2.60–2.66 Å |
| Np3 | 1 | 6 Br at 2.71–2.86 Å |
| Np4 | 1 | 6 Br at 2.66–2.71 Å |
| Np5 | 1 | 6 Br at 2.59–2.65 Å |

Its holes are made in a supercell of 72 atoms, in which a hole's images lie at least 12.9 Å away. The electron leaves the cell, whose charge a uniform background cancels.

The K edge of K1 gave nothing, since the electrons didn't settle.

A hole in K2's 1s shell, on a 2×2×2 mesh, with a net moment of 20 μB before it. The net moment is held, since making a hole flips no spin. The settings with the hole are below, and then the last cycles without it and with it.

```
ENCUT = 450
LREAL = Auto
NBANDS = 317
ISMEAR = 0
SIGMA = 0.03
ISPIN = 2
LDAU = True
LDAUL = -1 -1 -1 3
LDAUU = 0.0 0.0 0.0 3.2
NELECT = 586.0
METAGGA = R2SCAN
ICORELEVEL = 2
CLNT = 1
CLN = 1
CLL = 0
CLZ = 1
NUPDOWN = 20

       N       E                     dE             d eps       ncg     rms          rms(c)
DAV:  62    -0.169775711732E+04   -0.57891E-03   -0.90373E-05  7995   0.319E-02    0.295E-01
DAV:  63    -0.169775716343E+04   -0.46112E-04   -0.26063E-05  6090   0.152E-02
   1 F= -.16977572E+04 E0= -.16977437E+04  d E =-.268956E-01  mag=    19.9988
the core state eigenenergies are
   1-  1s  -3554.1652  2s   -358.6636  2p   -285.6182

       N       E                     dE             d eps       ncg     rms          rms(c)
DAV:  47    -0.171429943906E+04   -0.10005E-02   -0.68688E-04 11100   0.529E-02    0.512E-01
DAV:  48    -0.171429940029E+04    0.38768E-04   -0.39444E-05  6405   0.213E-02
   1 F= -.17142994E+04 E0= -.17142861E+04  d E =-.266469E-01  mag=    20.0000
```

The transitions use 1740 bands on a 2×2×2 mesh, and are amplified 500000 times. These are VASP's rows round the strongest, with the energy in eV on its own scale and ε₂ along xx, yy and zz, cut of the off-diagonal columns, which aren't used:

```
   3530.706255094140      0.484601080698      0.399625612590      0.194755946123
   3530.731235345731      0.460368912691      0.425639296921      0.233692449183
   3530.756215597322      0.464837478997      0.392493370691      0.259188510023
   3530.781195848914      0.499518902318      0.327290741300      0.254502226578
   3530.806176100505      0.517387555728      0.292571885920      0.233036522959
   3530.831156352096      0.541791578508      0.310954049929      0.226090275662
   3530.856136603687      0.591050843875      0.333707765883      0.226750405973
   3530.881116855278      0.605454186889      0.318366603404      0.216803580664
   3530.906097106869      0.547658508835      0.290183202173      0.200197465611
   3530.931077358460      0.456442405461      0.280235339312      0.180234581462
   3530.956057610051      0.386971807662      0.267053691893      0.160034254999
   3530.981037861642      0.373390742021      0.235132901116      0.160081866234
   3531.006018113233      0.399228941876      0.207137449127      0.195534918342
```

In the strongest row the mean of xx, yy and zz is 0.384, so before any further broadening σ = 3530.9 eV × (0.384/500000) × 2572 Å³/(ħc = 1973.3 eV Å) = 0.353 Mb, as 1 Å² is 100 Mb. The table's scale differs from the bands' by a constant, and on theirs that row is at 6.65 eV.

With the PAW file's arbitrary constant, the hole changes the energy by (-1714.286) − (-1697.744) = -16.542 eV, and the lowest empty level is at -0.592 eV. So on the scale with that constant, which isn't the photon's energy, the transitions begin at -17.135 eV. This site stands for K1, K2, K3.

The K edge of Br4 gave nothing, since the electrons didn't settle.

The K edge of Br12 gave nothing, since the electrons didn't settle.

## NpBr6, a competing phase

Within 0.02 Å its space group is P-1, and its cell of 28 atoms has these vectors in Å, which fix x, y and z: a₁ = (6.6177, -0.0093, -0.0049); a₂ = (0.0133, 11.4200, -0.0094); a₃ = (-0.0014, 0.0193, 12.4688). Each atom's number in VASP's tables for this cell (a supercell has its own), its site and its fractional coordinates are:

```
  1 Br1   0.77528 0.74911 0.49920
  2 Br1   0.22521 0.25059 0.50064
  3 Br2   0.27478 0.25059 0.99950
  4 Br2   0.72488 0.74965 0.00053
  5 Br3   0.41037 0.75008 0.25142
  6 Br3   0.58963 0.24997 0.74830
  7 Br4   0.91036 0.25067 0.24733
  8 Br4   0.08910 0.74934 0.75299
  9 Br5   0.25856 0.58689 0.49261
 10 Br5   0.74184 0.41277 0.50677
 11 Br6   0.75851 0.41284 0.00563
 12 Br7   0.74227 0.08776 0.50668
 13 Br6   0.24179 0.58736 0.99479
 14 Br7   0.25826 0.91187 0.49340
 15 Br8   0.24169 0.91220 0.99409
 16 Br8   0.75810 0.08768 0.00614
 17 Br9   0.92871 0.58859 0.25403
 18 Br9   0.07136 0.41181 0.74554
 19 Br10  0.42851 0.41218 0.24363
 20 Br11  0.07211 0.08857 0.74523
 21 Br10  0.57109 0.58800 0.75647
 22 Br11  0.92817 0.91148 0.25496
 23 Br12  0.57097 0.91092 0.75575
 24 Br12  0.42835 0.08912 0.24435
 25 Np1   0.09285 0.74969 0.37469
 26 Np1   0.90755 0.25024 0.62519
 27 Np2   0.59270 0.25046 0.12391
 28 Np2   0.40696 0.74960 0.87620
```

| Site | Atoms in the cell | Neighbours (within 1.2 times either atom's nearest, as they are or scaled by covalent radii, with no atom but hydrogen between; a cation among anions lists only those) |
| --- | --- | --- |
| Br1 | 2 | 1 Np at 2.61 Å |
| Br2 | 2 | 1 Np at 2.61 Å |
| Br3 | 2 | 1 Np at 2.60 Å |
| Br4 | 2 | 1 Np at 2.60 Å |
| Br5 | 2 | 1 Np at 2.61 Å |
| Br6 | 2 | 1 Np at 2.61 Å |
| Br7 | 2 | 1 Np at 2.61 Å |
| Br8 | 2 | 1 Np at 2.61 Å |
| Br9 | 2 | 1 Np at 2.61 Å |
| Br10 | 2 | 1 Np at 2.61 Å |
| Br11 | 2 | 1 Np at 2.61 Å |
| Br12 | 2 | 1 Np at 2.61 Å |
| Np1 | 2 | 6 Br at 2.60–2.61 Å |
| Np2 | 2 | 6 Br at 2.60–2.61 Å |

Its holes are made in a supercell of 56 atoms, in which a hole's images lie at least 13.2 Å away. The electron leaves the cell, whose charge a uniform background cancels.

With this electronic permittivity, from r²SCAN for independent particles, the images' energy is 0.229 eV.

```
  frequency dependent      REAL DIELECTRIC FUNCTION (independent particle, no local field effects) density-density
     E(ev)        X           Y           Z
  ------------------------------------------------
    0.000000    7.352817    7.229243    7.348564
```

Only the diagonal is shown and used.

A hole in Br11's 1s shell, on a 2×2×2 mesh, with a net moment of 8 μB before it. The net moment is held, since making a hole flips no spin. The hole pulls an empty level down to the valence top or below it, and the gap, which is negative if an empty level of one spin lies under a filled one of the other, goes from 0.39 to 0.01 eV. Electrons flow into that level, and the charge may spread. The settings with the hole are below, and then the last cycles without it and with it.

```
ENCUT = 450
LREAL = Auto
NBANDS = 249
ISMEAR = 0
SIGMA = 0.03
ISPIN = 2
LDAU = True
LDAUL = -1 -1 3
LDAUU = 0.0 0.0 3.2
METAGGA = R2SCAN
ICORELEVEL = 2
CLNT = 1
CLN = 1
CLL = 0
CLZ = 1
NELECT = 456.0
NUPDOWN = 8

       N       E                     dE             d eps       ncg     rms          rms(c)
DAV:  19    -0.134472790431E+04   -0.99467E-04   -0.57372E-04  9480   0.631E-02    0.873E-02
DAV:  20    -0.134472789883E+04    0.54860E-05   -0.15943E-04  6990   0.393E-02
   1 F= -.13447279E+04 E0= -.13447279E+04  d E =-.119126E-14  mag=     7.9992
the core state eigenenergies are
   1-  1s -13386.3813  2s  -1751.8920  2p  -1548.8999  3s   -242.0310  3p   -176.6806
       3d    -68.0969

       N       E                     dE             d eps       ncg     rms          rms(c)
DAV:  26    -0.105249501980E+04   -0.90119E-04   -0.40364E-04  7890   0.396E-02    0.171E-02
DAV:  27    -0.105249505478E+04   -0.34981E-04   -0.75748E-05  6015   0.209E-02
   1 F= -.10524951E+04 E0= -.10524885E+04  d E =-.130658E-01  mag=     8.0000
```

The transitions use 1320 bands on a 3×3×2 mesh, and are amplified 7e+06 times. These are VASP's rows round the strongest, with the energy in eV on its own scale and ε₂ along xx, yy and zz, cut of the off-diagonal columns, which aren't used:

```
  13326.957407773902      0.158377137842      0.199892361688      0.185010793603
  13326.982347567502      0.152290399810      0.189754026044      0.188084403294
  13327.007287361102      0.162305216081      0.186056156928      0.200679894032
  13327.032227154703      0.190985716959      0.186248524130      0.219483442373
  13327.057166948305      0.231317539794      0.186509679726      0.244017096697
  13327.082106741906      0.261028839887      0.185700549911      0.277105730826
  13327.107046535506      0.261254521655      0.181000159213      0.301300912923
  13327.131986329106      0.238969196130      0.177655907161      0.296773374640
  13327.156926122709      0.216099194674      0.185662371398      0.269450959446
  13327.181865916309      0.202786105298      0.195118109243      0.234267652272
  13327.206805709910      0.190364799474      0.182535299113      0.197490870627
  13327.231745503510      0.169731285101      0.145690018854      0.166295424939
  13327.256685297110      0.144687233947      0.105263880882      0.148083924563
```

In the strongest row the mean of xx, yy and zz is 0.248, so before any further broadening σ = 13327.1 eV × (0.248/7e+06) × 1885 Å³/(ħc = 1973.3 eV Å) = 0.0451 Mb, as 1 Å² is 100 Mb. The table's scale differs from the bands' by a constant, and on theirs that row is at 10.75 eV.

With the PAW file's arbitrary constant, the hole changes the energy by (-1052.489) − (-1344.728) = 292.239 eV, and the lowest empty level is at 0.033 eV. So on the scale with that constant, which isn't the photon's energy, the transitions begin at 292.272 eV. This site stands for Br1, Br2, Br3, Br4, Br5, Br6, Br7, Br8, Br9, Br10, Br11, Br12.

## K2NpBr6, a competing phase

Within 0.02 Å its space group is P21/c, and its cell of 18 atoms has these vectors in Å, which fix x, y and z: a₁ = (7.3557, 0.0000, -0.0099); a₂ = (0.0000, 8.0449, 0.0000); a₃ = (0.2998, 0.0000, 10.4592). Each atom's number in VASP's tables for this cell (a supercell has its own), its site and its fractional coordinates are:

```
  1 K1    0.47008 0.08666 0.75028
  2 K1    0.02992 0.58666 0.74972
  3 K1    0.97008 0.41334 0.25028
  4 K1    0.52992 0.91334 0.24972
  5 Br1   0.40394 0.51933 0.25557
  6 Br2   0.31887 0.79464 0.95484
  7 Br3   0.31000 0.81719 0.54779
  8 Br3   0.19000 0.31719 0.95221
  9 Br2   0.18113 0.29464 0.54516
 10 Br1   0.09606 0.01933 0.24443
 11 Br1   0.59606 0.48067 0.74443
 12 Br2   0.68113 0.20536 0.04516
 13 Br3   0.69000 0.18281 0.45221
 14 Br3   0.81000 0.68281 0.04779
 15 Br2   0.81887 0.70536 0.45484
 16 Br1   0.90394 0.98067 0.75557
 17 Np1   0.00000 0.00000 0.50000
 18 Np1   0.50000 0.50000 0.00000
```

| Site | Atoms in the cell | Neighbours (within 1.2 times either atom's nearest, as they are or scaled by covalent radii, with no atom but hydrogen between; a cation among anions lists only those) |
| --- | --- | --- |
| K1 | 4 | 8 Br at 3.27–3.62 Å |
| Br1 | 4 | 1 Np at 2.75 Å; 2 K at 3.30 Å |
| Br2 | 4 | 1 Np at 2.77 Å; 3 K at 3.35–3.62 Å |
| Br3 | 4 | 1 Np at 2.77 Å; 3 K at 3.27–3.56 Å |
| Np1 | 2 | 6 Br at 2.75–2.77 Å |

Its holes are made in a supercell of 36 atoms, in which a hole's images lie at least 10.9 Å away. The electron leaves the cell, whose charge a uniform background cancels.

With this electronic permittivity, from r²SCAN for independent particles, the images' energy is 0.545 eV.

```
  frequency dependent      REAL DIELECTRIC FUNCTION (independent particle, no local field effects) density-density
     E(ev)        X           Y           Z          XY          YZ          ZX
  --------------------------------------------------------------------------------------------------------------
    0.000000    3.502322    3.539008    3.562225    0.000000    0.000000   -0.001301
```

A hole in K1's 1s shell, on a 2×2×2 mesh, with a net moment of 12 μB before it. The net moment is held, since making a hole flips no spin. The settings with the hole are below, and then the last cycles without it and with it.

```
ENCUT = 450
LREAL = Auto
NBANDS = 157
ISMEAR = 0
SIGMA = 0.03
ISPIN = 2
LDAU = True
LDAUL = -1 -1 -1 3
LDAUU = 0.0 0.0 0.0 3.2
NELECT = 286.0
METAGGA = R2SCAN
ICORELEVEL = 2
CLNT = 1
CLN = 1
CLL = 0
CLZ = 1
NUPDOWN = 12

       N       E                     dE             d eps       ncg     rms          rms(c)
DAV:  35    -0.763863644209E+03   -0.11584E-03   -0.79769E-05  4215   0.277E-02    0.273E-02
DAV:  36    -0.763863648977E+03   -0.47681E-05   -0.10652E-05  3480   0.108E-02
   1 F= -.76386365E+03 E0= -.76386365E+03  d E =-.346629E-21  mag=    11.9996
the core state eigenenergies are
   1-  1s  -3554.1353  2s   -358.6392  2p   -285.5932

       N       E                     dE             d eps       ncg     rms          rms(c)
DAV:  24    -0.780324494515E+03   -0.14670E-03   -0.73785E-05  4470   0.274E-02    0.458E-02
DAV:  25    -0.780324470131E+03    0.24384E-04   -0.10160E-05  3360   0.135E-02
   1 F= -.78032447E+03 E0= -.78032447E+03  d E =-.604875E-31  mag=    12.0000
```

The transitions use 900 bands on a 3×3×3 mesh, and are amplified 500000 times. These are VASP's rows round the strongest, with the energy in eV on its own scale and ε₂ along xx, yy and zz, cut of the off-diagonal columns, which aren't used:

```
   3530.878598802033      0.455147283271      0.432013627543      0.465063280808
   3530.903715162008      0.402393853925      0.344580029517      0.504639917944
   3530.928831521983      0.368374359348      0.266067221976      0.535723782605
   3530.953947881959      0.363654278189      0.237357368882      0.583458965271
   3530.979064241934      0.390784465498      0.262816561812      0.647513738421
   3531.004180601909      0.433987971174      0.313205121749      0.675195650679
   3531.029296961885      0.449555323101      0.355336073144      0.644782407756
   3531.054413321860      0.432871773762      0.377443680253      0.605929176178
   3531.079529681836      0.420949487106      0.380502129128      0.600382637849
   3531.104646041811      0.421579805265      0.361526079256      0.602915057013
   3531.129762401787      0.412066882840      0.336669407880      0.576321126203
   3531.154878761762      0.382379006592      0.336403414239      0.528046200345
   3531.179995121737      0.344311383261      0.353880088900      0.485030436681
```

In the strongest row the mean of xx, yy and zz is 0.483, so before any further broadening σ = 3531.0 eV × (0.483/500000) × 1238 Å³/(ħc = 1973.3 eV Å) = 0.214 Mb, as 1 Å² is 100 Mb. The table's scale differs from the bands' by a constant, and on theirs that row is at 6.82 eV.

With the PAW file's arbitrary constant, the hole changes the energy by (-780.324) − (-763.864) = -16.461 eV, and the lowest empty level is at 1.513 eV. So on the scale with that constant, which isn't the photon's energy, the transitions begin at -14.948 eV. This site stands for K1.

A hole in Br1's 1s shell, on a 2×2×2 mesh, with a net moment of 12 μB before it. The net moment is held, since making a hole flips no spin. The settings with the hole are below, and then the last cycles without it and with it.

```
ENCUT = 450
LREAL = Auto
NBANDS = 156
ISMEAR = 0
SIGMA = 0.03
ISPIN = 2
LDAU = True
LDAUL = -1 -1 -1 3
LDAUU = 0.0 0.0 0.0 3.2
METAGGA = R2SCAN
ICORELEVEL = 2
CLNT = 2
CLN = 1
CLL = 0
CLZ = 1
NELECT = 284.0
NUPDOWN = 12

       N       E                     dE             d eps       ncg     rms          rms(c)
DAV:  47    -0.761229350010E+03    0.14631E-03   -0.26861E-04  5670   0.168E-01    0.149E-02
DAV:  48    -0.761229344380E+03    0.56308E-05   -0.21340E-04  5025   0.616E-02
   1 F= -.76122934E+03 E0= -.76122934E+03  d E =-.134953E-21  mag=    12.0000
the core state eigenenergies are
   9-  1s -13386.8034  2s  -1752.3220  2p  -1549.3289  3s   -242.4688  3p   -177.1185
       3d    -68.5365

       N       E                     dE             d eps       ncg     rms          rms(c)
DAV:  23    -0.467722432079E+03   -0.10228E-03   -0.19316E-04  5535   0.661E-02    0.904E-03
DAV:  24    -0.467722451369E+03   -0.19291E-04   -0.43099E-05  3750   0.198E-02
   1 F= -.46772245E+03 E0= -.46772245E+03  d E =-.706148E-13  mag=    12.0000
```

The transitions use 900 bands on a 3×3×3 mesh, and are amplified 7e+06 times. These are VASP's rows round the strongest, with the energy in eV on its own scale and ε₂ along xx, yy and zz, cut of the off-diagonal columns, which aren't used:

```
  13319.101838320530      0.003205187992      0.015107661776      0.003174480824
  13319.126818742161      0.005797956821      0.056443270844      0.005999577814
  13319.151799163794      0.023181111406      0.171061789350      0.015426753835
  13319.176779585427      0.093278032130      0.373668659825      0.031924728139
  13319.201760007059      0.258221019949      0.610220595735      0.047854306606
  13319.226740428692      0.472237253894      0.779710947199      0.055656507962
  13319.251720850325      0.602787734158      0.814525413651      0.059545798722
  13319.276701271958      0.597584054162      0.745578860514      0.067645825190
  13319.301681693591      0.488097894011      0.609828207216      0.076162133666
  13319.326662115223      0.313394352872      0.419067142395      0.079806722931
  13319.351642536856      0.158357407658      0.245577910031      0.078470466362
  13319.376622958487      0.086122571141      0.135661833152      0.065303425563
  13319.401603380120      0.079299191621      0.068961063775      0.041260162270
```

In the strongest row the mean of xx, yy and zz is 0.492, so before any further broadening σ = 13319.3 eV × (0.492/7e+06) × 1238 Å³/(ħc = 1973.3 eV Å) = 0.0588 Mb, as 1 Å² is 100 Mb. The table's scale differs from the bands' by a constant, and on theirs that row is at 2.89 eV.

With the PAW file's arbitrary constant, the hole changes the energy by (-467.722) − (-761.229) = 293.507 eV, and the lowest empty level is at 0.648 eV. So on the scale with that constant, which isn't the photon's energy, the transitions begin at 294.155 eV. This site stands for Br1.

A hole in Br2's 1s shell, on a 2×2×2 mesh, with a net moment of 12 μB before it. The net moment is held, since making a hole flips no spin. The settings with the hole are below, and then the last cycles without it and with it.

```
ENCUT = 450
LREAL = Auto
NBANDS = 156
ISMEAR = 0
SIGMA = 0.03
ISPIN = 2
LDAU = True
LDAUL = -1 -1 -1 3
LDAUU = 0.0 0.0 0.0 3.2
METAGGA = R2SCAN
ICORELEVEL = 2
CLNT = 2
CLN = 1
CLL = 0
CLZ = 1
NELECT = 284.0
NUPDOWN = 12

       N       E                     dE             d eps       ncg     rms          rms(c)
DAV:  36    -0.761233822821E+03   -0.85979E-04   -0.10323E-05  3555   0.223E-02    0.310E-02
DAV:  37    -0.761233829951E+03   -0.71296E-05   -0.64482E-06  3405   0.833E-03
   1 F= -.76123383E+03 E0= -.76123383E+03  d E =-.281324E-21  mag=    12.0000
the core state eigenenergies are
   9-  1s -13386.8272  2s  -1752.3438  2p  -1549.3510  3s   -242.4860  3p   -177.1355
       3d    -68.5531

       N       E                     dE             d eps       ncg     rms          rms(c)
DAV:  26    -0.467701246412E+03    0.49563E-03   -0.71516E-04  5565   0.109E-01    0.602E-02
DAV:  27    -0.467701242066E+03    0.43457E-05   -0.55849E-05  3840   0.247E-02
   1 F= -.46770124E+03 E0= -.46770124E+03  d E =-.930327E-23  mag=    12.0000
```

The transitions use 900 bands on a 3×3×3 mesh, and are amplified 7e+06 times. These are VASP's rows round the strongest, with the energy in eV on its own scale and ε₂ along xx, yy and zz, cut of the off-diagonal columns, which aren't used:

```
  13319.078347696615      0.001994733854      0.001746997150      0.002685840771
  13319.103326743241      0.005046691228      0.005448337190      0.007318029561
  13319.128305789867      0.020174764816      0.023572777474      0.030199127112
  13319.153284836495      0.077465492373      0.091469300208      0.116152893884
  13319.178263883121      0.201093724545      0.238839893016      0.303230968345
  13319.203242929747      0.328767563010      0.394094968693      0.501401315742
  13319.228221976373      0.336162233771      0.410250687677      0.524037010162
  13319.253201022999      0.220356473871      0.276717927266      0.362377233478
  13319.278180069625      0.118295452060      0.132032286209      0.218901258463
  13319.303159116251      0.129071255408      0.059134687321      0.246845201768
  13319.328138162877      0.229519666802      0.041117732377      0.413923164119
  13319.353117209504      0.303757624333      0.040127973596      0.528636727573
  13319.378096256130      0.266356681934      0.034413605404      0.448127742865
```

In the strongest row the mean of xx, yy and zz is 0.423, so before any further broadening σ = 13319.2 eV × (0.423/7e+06) × 1238 Å³/(ħc = 1973.3 eV Å) = 0.0505 Mb, as 1 Å² is 100 Mb. The table's scale differs from the bands' by a constant, and on theirs that row is at 2.87 eV.

With the PAW file's arbitrary constant, the hole changes the energy by (-467.701) − (-761.234) = 293.533 eV, and the lowest empty level is at 0.683 eV. So on the scale with that constant, which isn't the photon's energy, the transitions begin at 294.215 eV. This site stands for Br2, Br3.

## NpBr4, a competing phase

Within 0.02 Å its space group is C2/m, and its cell of 10 atoms has these vectors in Å, which fix x, y and z: a₁ = (-0.9321, 0.0000, 6.9057); a₂ = (5.5814, -4.3784, 0.0017); a₃ = (5.5814, 4.3784, 0.0017). Each atom's number in VASP's tables for this cell (a supercell has its own), its site and its fractional coordinates are:

```
  1 Br1   0.18640 0.16695 0.55270
  2 Br1   0.81360 0.44730 0.83305
  3 Br2   0.74416 0.94173 0.94173
  4 Br2   0.25584 0.05827 0.05827
  5 Br3   0.66654 0.33479 0.33479
  6 Br3   0.33346 0.66521 0.66521
  7 Br1   0.18640 0.55270 0.16695
  8 Br1   0.81360 0.83305 0.44730
  9 Np1   0.05547 0.80469 0.80469
 10 Np1   0.94453 0.19531 0.19531
```

| Site | Atoms in the cell | Neighbours (within 1.2 times either atom's nearest, as they are or scaled by covalent radii, with no atom but hydrogen between; a cation among anions lists only those) |
| --- | --- | --- |
| Br1 | 4 | 2 Np at 2.87–2.88 Å; 1 Br at 3.38 Å |
| Br2 | 2 | 2 Np at 2.82–2.98 Å |
| Br3 | 2 | 1 Np at 2.64 Å |
| Np1 | 2 | 7 Br at 2.64–2.98 Å |

Its holes are made in a supercell of 40 atoms, in which a hole's images lie at least 11.2 Å away. The electron leaves the cell, whose charge a uniform background cancels.

With this electronic permittivity, from r²SCAN for independent particles, the images' energy is 0.411 eV.

```
  frequency dependent      REAL DIELECTRIC FUNCTION (independent particle, no local field effects) density-density
     E(ev)        X           Y           Z          XY          YZ          ZX
  --------------------------------------------------------------------------------------------------------------
    0.000000    4.582298    4.661498    4.414110    0.000000    0.000000   -0.222169
```

A hole in Br1's 1s shell, on a 2×2×2 mesh, with a net moment of 24 μB before it. The net moment is held, since making a hole flips no spin. The settings with the hole are below, and then the last cycles without it and with it.

```
ENCUT = 450
LREAL = Auto
NBANDS = 192
ISMEAR = 0
SIGMA = 0.03
ISPIN = 2
LDAU = True
LDAUL = -1 -1 3
LDAUU = 0.0 0.0 3.2
METAGGA = R2SCAN
ICORELEVEL = 2
CLNT = 1
CLN = 1
CLL = 0
CLZ = 1
NELECT = 344.0
NUPDOWN = 24

       N       E                     dE             d eps       ncg     rms          rms(c)
DAV:  59    -0.114662881201E+04   -0.29534E-03   -0.33865E-03  7020   0.123E-01    0.811E-02
DAV:  60    -0.114662884498E+04   -0.32969E-04   -0.11395E-04  4830   0.355E-02
   1 F= -.11466288E+04 E0= -.11466288E+04  d E =-.429597E-23  mag=    24.0000
the core state eigenenergies are
   1-  1s -13385.5890  2s  -1751.1088  2p  -1548.1153  3s   -241.2627  3p   -175.9126
       3d    -67.3306

       N       E                     dE             d eps       ncg     rms          rms(c)
DAV:  25    -0.854530417071E+03    0.79816E-04   -0.10722E-03  6630   0.102E-01    0.273E-02
DAV:  26    -0.854530418434E+03   -0.13630E-05   -0.35218E-05  4260   0.181E-02
   1 F= -.85453042E+03 E0= -.85453042E+03  d E =-.737458E-21  mag=    24.0000
```

The transitions use 960 bands on a 3×3×3 mesh, and are amplified 7e+06 times. These are VASP's rows round the strongest, with the energy in eV on its own scale and ε₂ along xx, yy and zz, cut of the off-diagonal columns, which aren't used:

```
  13322.232383812814      0.051415528183      0.099180063826      0.102720333081
  13322.257328044965      0.057500123078      0.175400478614      0.146609531652
  13322.282272277114      0.060090077943      0.301064154813      0.170238963921
  13322.307216509264      0.065647185890      0.463489483939      0.174085242299
  13322.332160741413      0.081524945379      0.613227800768      0.189642848190
  13322.357104973562      0.102020521694      0.683482312958      0.223087241593
  13322.382049205711      0.109770858609      0.664004865776      0.236889639463
  13322.406993437860      0.097481984654      0.594260522587      0.206450416224
  13322.431937670010      0.080546536445      0.508363648131      0.160256095419
  13322.456881902159      0.075395954748      0.420366687220      0.132129638934
  13322.481826134308      0.080987042746      0.331685711071      0.122265734140
  13322.506770366457      0.088800792982      0.255138337738      0.118160618992
  13322.531714598606      0.092128874428      0.219777269956      0.112086468946
```

In the strongest row the mean of xx, yy and zz is 0.337, so before any further broadening σ = 13322.4 eV × (0.337/7e+06) × 1350 Å³/(ħc = 1973.3 eV Å) = 0.0439 Mb, as 1 Å² is 100 Mb. The table's scale differs from the bands' by a constant, and on theirs that row is at 6.02 eV.

With the PAW file's arbitrary constant, the hole changes the energy by (-854.530) − (-1146.629) = 292.098 eV, and the lowest empty level is at 1.894 eV. So on the scale with that constant, which isn't the photon's energy, the transitions begin at 293.992 eV. This site stands for Br1, Br2.

A hole in Br3's 1s shell, on a 2×2×2 mesh, with a net moment of 24 μB before it. The net moment is held, since making a hole flips no spin. The settings with the hole are below, and then the last cycles without it and with it.

```
ENCUT = 450
LREAL = Auto
NBANDS = 192
ISMEAR = 0
SIGMA = 0.03
ISPIN = 2
LDAU = True
LDAUL = -1 -1 3
LDAUU = 0.0 0.0 3.2
METAGGA = R2SCAN
ICORELEVEL = 2
CLNT = 1
CLN = 1
CLL = 0
CLZ = 1
NELECT = 344.0
NUPDOWN = 24

       N       E                     dE             d eps       ncg     rms          rms(c)
DAV:  38    -0.114662321331E+04   -0.10195E-03   -0.84670E-04  4065   0.887E-02    0.424E-02
DAV:  39    -0.114662318310E+04    0.30214E-04   -0.86545E-05  3630   0.225E-02
   1 F= -.11466232E+04 E0= -.11466232E+04  d E =-.591428E-24  mag=    24.0000
the core state eigenenergies are
   1-  1s -13385.0435  2s  -1750.5613  2p  -1547.5682  3s   -240.7104  3p   -175.3603
       3d    -66.7781

       N       E                     dE             d eps       ncg     rms          rms(c)
DAV:  25    -0.855069305184E+03   -0.46616E-03   -0.68164E-03  6000   0.175E-01    0.226E-02
DAV:  26    -0.855069342524E+03   -0.37340E-04   -0.16746E-04  3990   0.424E-02
   1 F= -.85506934E+03 E0= -.85506934E+03  d E =-.915076E-20  mag=    24.0000
```

The transitions use 960 bands on a 3×3×3 mesh, and are amplified 7e+06 times. These are VASP's rows round the strongest, with the energy in eV on its own scale and ε₂ along xx, yy and zz, cut of the off-diagonal columns, which aren't used:

```
  13320.326912010636      0.039866404891      0.032734749944      0.037798373348
  13320.351868646023      0.049974858691      0.036026148956      0.086924142783
  13320.376825281412      0.078043186754      0.040269523504      0.163428631537
  13320.401781916798      0.160931403291      0.052448607543      0.254737187335
  13320.426738552187      0.350692431703      0.076786574773      0.380165731111
  13320.451695187574      0.607833791520      0.094057075655      0.541255301235
  13320.476651822963      0.729182457638      0.080953290754      0.603444250566
  13320.501608458349      0.580572143056      0.047608933314      0.457598649156
  13320.526565093736      0.312285287808      0.023246685874      0.225874915463
  13320.551521729125      0.126822776440      0.029307902255      0.074035226902
  13320.576478364512      0.050512030214      0.104330283513      0.018392213767
  13320.601434999900      0.023175632144      0.313721978173      0.005101769403
  13320.626391635287      0.010229205038      0.628637322114      0.002556583534
```

In the strongest row the mean of xx, yy and zz is 0.471, so before any further broadening σ = 13320.5 eV × (0.471/7e+06) × 1350 Å³/(ħc = 1973.3 eV Å) = 0.0613 Mb, as 1 Å² is 100 Mb. The table's scale differs from the bands' by a constant, and on theirs that row is at 4.12 eV.

With the PAW file's arbitrary constant, the hole changes the energy by (-855.069) − (-1146.623) = 291.554 eV, and the lowest empty level is at 1.635 eV. So on the scale with that constant, which isn't the photon's energy, the transitions begin at 293.189 eV. This site stands for Br3.

## The spectra

Each is the mean over directions and sites, broadened by a Gaussian of 0.7 eV and a Lorentzian of 0.4 eV. Energies are counted from where the reference's curve first reaches half its greatest height. Two crystals' maxima need not be the same features. So the reference's whole curve is moved, in steps of 0.01 eV up to 4 either way, and scaled, until it fits the other best by least squares, leaving out the last 4 eV. The misfit is the root mean square of what is left, as a share of the curve's own, and the shift is given only where that is under 15%. Transitions are kept up to 20 eV above the lowest empty level, or until bands run out, so an edge with weak low states ends soon after its main peak. A charged cell's images would raise a tightly bound final state by their energy and lower a free one by as much, so they aren't corrected for. The error bar is the largest of the difference between two crystals' image energies, the fit's own uncertainty, taken as half the range of shifts whose misfit is within a tenth of the best, and the spectra's step of 0.05 eV. Br's edge in K3Np5Br28 has no result. Np's edge in K3Np5Br28 wasn't calculated. K's curve in S101 rests only on K2 (of 3 sites). No edge came from K1, which may differ.

### K

The curves' zero, the half height of K2NpBr6's, lies at -10.67 eV on the scale with the file's constant. The cross-sections are in Mb per atom.

| Energy (eV) | K3Np5Br28 (S101) | K2NpBr6 |
| --- | --- | --- |
| -9.45 | 0 | 0 |
| -9.20 | 0 | 0 |
| -8.95 | 0 | 0 |
| -8.70 | 0 | 0 |
| -8.45 | 0 | 0 |
| -8.20 | 0 | 0 |
| -7.95 | 0 | 0 |
| -7.70 | 0 | 0 |
| -7.45 | 0 | 0 |
| -7.20 | 0 | 0 |
| -6.95 | 0 | 0 |
| -6.70 | 0 | 0 |
| -6.45 | 0 | 0 |
| -6.20 | 0.000181 | 0 |
| -5.95 | 0.000183 | 0 |
| -5.70 | 0.000226 | 0 |
| -5.45 | 0.000313 | 0.00023 |
| -5.20 | 0.00046 | 0.000341 |
| -4.95 | 0.00063 | 0.000493 |
| -4.70 | 0.000835 | 0.000686 |
| -4.45 | 0.0011 | 0.000909 |
| -4.20 | 0.0014 | 0.00114 |
| -3.95 | 0.0017 | 0.00137 |
| -3.70 | 0.00203 | 0.00164 |
| -3.45 | 0.00243 | 0.00204 |
| -3.20 | 0.0029 | 0.00253 |
| -2.95 | 0.00346 | 0.00307 |
| -2.70 | 0.00429 | 0.0039 |
| -2.45 | 0.00567 | 0.0055 |
| -2.20 | 0.00772 | 0.00787 |
| -1.95 | 0.0104 | 0.0101 |
| -1.70 | 0.0138 | 0.0116 |
| -1.45 | 0.0173 | 0.0125 |
| -1.20 | 0.0201 | 0.0131 |
| -0.95 | 0.0217 | 0.0145 |
| -0.70 | 0.023 | 0.0195 |
| -0.45 | 0.027 | 0.0316 |
| -0.20 | 0.0402 | 0.0528 |
| +0.05 | 0.0685 | 0.081 |
| +0.30 | 0.111 | 0.11 |
| +0.55 | 0.155 | 0.132 |
| +0.80 | 0.177 | 0.142 |
| +1.05 | 0.17 | 0.139 |
| +1.30 | 0.147 | 0.124 |
| +1.55 | 0.124 | 0.106 |
| +1.80 | 0.108 | 0.0953 |
| +2.05 | 0.0965 | 0.0937 |
| +2.30 | 0.0895 | 0.098 |
| +2.55 | 0.0846 | 0.103 |
| +2.80 | 0.0798 | 0.106 |
| +3.05 | 0.0749 | 0.104 |
| +3.30 | 0.0702 | 0.0984 |
| +3.55 | 0.066 | 0.0892 |
| +3.80 | 0.0618 | 0.0784 |
| +4.05 | 0.0574 | 0.0691 |
| +4.30 | 0.0534 | 0.0628 |
| +4.55 | 0.0507 | 0.0586 |
| +4.80 | 0.0496 | 0.0549 |
| +5.05 | 0.05 | 0.0508 |
| +5.30 | 0.0505 | 0.0464 |
| +5.55 | 0.0501 | 0.0428 |
| +5.80 | 0.0492 | 0.0405 |
| +6.05 | 0.0488 | 0.0394 |
| +6.30 | 0.0492 | 0.0394 |
| +6.55 | 0.0495 | 0.0401 |
| +6.80 | 0.0486 | 0.0412 |
| +7.05 | 0.0467 | 0.0414 |
| +7.30 | 0.0444 | 0.0406 |
| +7.55 | 0.0419 | 0.04 |
| +7.80 | 0.0397 | 0.0408 |
| +8.05 | 0.0385 | 0.0426 |
| +8.30 | 0.0385 | 0.0439 |
| +8.55 | 0.0391 | 0.0438 |
| +8.80 | 0.0401 | 0.0429 |
| +9.05 | 0.0415 | 0.0429 |
| +9.30 | 0.0438 | 0.0448 |
| +9.55 | 0.0463 | 0.048 |
| +9.80 | 0.0487 | 0.0515 |
| +10.05 | 0.0515 | 0.0546 |
| +10.30 | 0.0551 | 0.0573 |
| +10.55 | 0.0591 | 0.0598 |
| +10.80 | 0.0629 | 0.0619 |
| +11.05 | 0.0665 | 0.0636 |
| +11.30 | 0.07 | 0.0643 |
| +11.55 | 0.0732 | 0.0636 |
| +11.80 | 0.0751 | 0.063 |
| +12.05 | 0.0755 | 0.0637 |
| +12.30 | 0.0748 | 0.0649 |
| +12.55 |  | 0.0655 |
| +12.80 |  | 0.0658 |
| +13.05 |  | 0.0662 |
| +13.30 |  | 0.0668 |
| +13.55 |  | 0.0672 |
| +13.80 |  | 0.0674 |
| +14.05 |  | 0.068 |
| +14.30 |  | 0.0688 |
| +14.55 |  | 0.0692 |

| Element | Phase | Reference | Up to five most prominent maxima, in eV (height in Mb) | Misfit to the reference (%) | Shift that aligns them (eV) |
| --- | --- | --- | --- | --- | --- |
| K | K3Np5Br28 (S101) | K2NpBr6 | +0.8 (0.178) | 18.0 | shapes differ |
| K | K2NpBr6 | K2NpBr6 | +0.8 (0.143), +2.8 (0.106) | the reference |  |

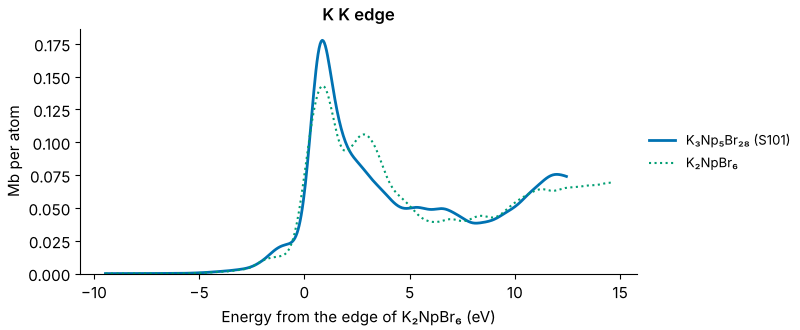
The K edges of a powder of K3Np5Br28 (S101) and of its competing phases, with a whole core hole, in r²SCAN+U. Lines are broadened by a Gaussian of 0.7 eV and a Lorentzian of 0.4 eV. The hole's lifetime isn't included, and would blur a heavy element's edge much more.

## Wall times

Each is the whole time from the start to the converged result. Like runs can differ several times over from one machine to another.

```
VASP, r²SCAN+U, ground state, a hole in K2's 1s and its K edge, K3Np5Br28 (S101), 72 atoms, 450 eV, 2×2×2 k-points, then 1740 bands on 2×2×2: 329.1 min on 60 virtual CPU cores (AMD EPYC)
VASP, r²SCAN+U, ground state, a hole in Br11's 1s and its K edge, NpBr6, 56 atoms, 450 eV, 2×2×2 k-points, then 1320 bands on 3×3×2: 69.1 min on 60 virtual CPU cores (Intel(R) Xeon(R) Processor)
VASP, r²SCAN+U, ground state, a hole in K1's 1s and its K edge, K2NpBr6, 36 atoms, 450 eV, 2×2×2 k-points, then 900 bands on 3×3×3: 25.9 min on 60 virtual CPU cores (AMD EPYC)
VASP, r²SCAN+U, ground state, a hole in Br1's 1s and its K edge, K2NpBr6, 36 atoms, 450 eV, 2×2×2 k-points, then 900 bands on 3×3×3: 25.4 min on 60 virtual CPU cores (Intel(R) Xeon(R) Processor)
VASP, r²SCAN+U, ground state, a hole in Br2's 1s and its K edge, K2NpBr6, 36 atoms, 450 eV, 2×2×2 k-points, then 900 bands on 3×3×3: 25.5 min on 60 virtual CPU cores (AMD EPYC)
VASP, r²SCAN+U, ground state, a hole in Br1's 1s and its K edge, NpBr4, 40 atoms, 450 eV, 2×2×2 k-points, then 960 bands on 3×3×3: 40.0 min on 60 virtual CPU cores (Intel(R) Xeon(R) Processor)
VASP, r²SCAN+U, ground state, a hole in Br3's 1s and its K edge, NpBr4, 40 atoms, 450 eV, 2×2×2 k-points, then 960 bands on 3×3×3: 35.5 min on 60 virtual CPU cores (Intel(R) Xeon(R) Processor)
```
